# The orderings of GeRh8Au3 on framework F2

GeRh8Au3 is treated as an alloy, with no charges. This lists ways in which its elements can be arranged on one framework, each relaxed, atoms and cell together. These energies come from a learned interatomic potential, not from DFT, and are for static structures at zero pressure.

Framework F2 was taken from state S1950. In its cell of 48 atoms, Ge, Rh and Au share sites, which gives 4103825022837540 arrangements. With the shared sites taken as alike it has space group Cm, and 2 symmetry operations map the cell on itself. 1691 distinct ones were relaxed. A lattice cluster expansion proposed most of them, by importance sampling, but every energy is the potential's own. In 416 the atoms left the framework as they relaxed.

The mean cell, in Å and degrees: a 3.868, b 3.872, c 47.952, α 89.8, β 92.3, γ 90.0
Every site is shared.
The shared sites:
1 0.485 0.680 0.963
2 0.897 0.176 0.810
3 0.354 0.164 0.697
4 0.780 0.159 0.574
5 0.965 0.676 0.922
6 0.414 0.177 0.846
7 0.824 0.163 0.656
8 0.271 0.162 0.534
9 0.440 0.676 0.882
10 0.876 0.172 0.737
11 0.305 0.157 0.615
12 0.999 0.679 0.004
13 0.228 0.168 0.452
14 0.663 0.182 0.328
15 0.111 0.190 0.207
16 0.540 0.186 0.085
17 0.708 0.170 0.411
18 0.142 0.185 0.289
19 0.588 0.184 0.166
20 0.020 0.184 0.044
21 0.189 0.177 0.370
22 0.617 0.181 0.248
23 0.068 0.185 0.126
24 0.754 0.165 0.493
25 0.985 0.182 0.963
26 0.396 0.678 0.809
27 0.853 0.666 0.696
28 0.282 0.660 0.575
29 0.465 0.176 0.923
30 0.878 0.678 0.773
31 0.325 0.665 0.655
32 0.770 0.663 0.534
33 0.934 0.176 0.882
34 0.369 0.667 0.737
35 0.806 0.657 0.615
36 0.501 0.180 0.004
37 0.727 0.667 0.452
38 0.163 0.679 0.330
39 0.608 0.687 0.207
40 0.040 0.686 0.085
41 0.207 0.670 0.411
42 0.643 0.685 0.289
43 0.088 0.685 0.166
44 0.519 0.685 0.044
45 0.687 0.678 0.370
46 0.116 0.686 0.248
47 0.568 0.685 0.126
48 0.256 0.665 0.493

Each line gives the elements on the shared sites in that order, the space group before relaxing if it isn't P1, the number of arrangements that symmetry makes the same as this one, the relaxed volume in Å³/atom, and the energy in meV per atom above the lowest state of GeRh8Au3 that the search found. These are the 100 lowest of the 1691, in no order.

Rh Ge Au Au Ge Rh Au Rh Rh Au Au Rh Rh Rh Rh Rh Rh Rh Rh Rh Rh Rh Rh Rh Rh Au Au Au Rh Au Au Rh Rh Au Au Ge Rh Rh Ge Rh Rh Rh Rh Rh Rh Rh Rh Rh, ×1, 14.53, +2.1, left the framework
Rh Ge Au Au Ge Rh Au Rh Rh Au Au Rh Rh Rh Rh Rh Ge Rh Rh Rh Rh Rh Rh Rh Rh Au Au Au Rh Au Au Rh Rh Au Au Rh Rh Ge Rh Rh Rh Rh Rh Rh Rh Rh Rh Rh, ×1, 14.53, +2.8, left the framework
Rh Ge Au Au Ge Rh Au Rh Rh Au Au Rh Rh Ge Rh Rh Ge Rh Rh Rh Rh Rh Rh Rh Rh Au Au Au Rh Au Au Rh Rh Au Au Rh Rh Rh Rh Rh Rh Rh Rh Rh Rh Rh Rh Rh, ×1, 14.54, +5.1, left the framework
Rh Ge Au Au Ge Rh Au Rh Rh Au Au Rh Rh Rh Rh Rh Rh Rh Ge Rh Rh Rh Rh Rh Rh Au Au Au Rh Au Au Rh Rh Au Au Rh Rh Rh Rh Rh Rh Rh Rh Rh Rh Ge Rh Rh, ×1, 14.53, +2.8, left the framework
Rh Ge Au Au Ge Rh Au Rh Rh Au Au Rh Rh Rh Ge Rh Rh Rh Rh Rh Rh Rh Rh Rh Rh Au Au Au Rh Au Au Rh Rh Au Au Rh Rh Rh Rh Rh Rh Rh Rh Rh Rh Rh Ge Rh, ×1, 14.53, +3.0, left the framework
Au Ge Ge Rh Au Au Rh Rh Au Rh Rh Au Rh Rh Rh Rh Rh Ge Rh Au Rh Rh Rh Rh Au Au Rh Rh Au Rh Rh Rh Au Rh Rh Au Rh Rh Rh Rh Rh Rh Rh Au Rh Rh Ge Rh, ×1, 14.54, +6.1, left the framework
Rh Ge Au Au Ge Rh Au Rh Rh Au Au Rh Rh Rh Rh Rh Rh Rh Rh Rh Rh Rh Ge Rh Rh Au Au Au Rh Au Au Rh Rh Au Au Ge Rh Rh Rh Rh Rh Rh Rh Rh Rh Rh Rh Rh, ×1, 14.53, +2.2, left the framework
Rh Ge Au Au Ge Rh Au Rh Rh Au Au Rh Rh Rh Rh Rh Rh Rh Rh Rh Rh Rh Ge Rh Rh Au Au Au Rh Au Au Rh Rh Au Au Rh Rh Ge Rh Rh Rh Rh Rh Rh Rh Rh Rh Rh, ×1, 14.54, +6.5, left the framework
Rh Ge Au Au Ge Rh Au Rh Rh Au Au Rh Rh Rh Rh Rh Rh Rh Rh Rh Rh Rh Rh Rh Rh Au Au Au Rh Au Au Rh Rh Au Au Rh Rh Rh Rh Rh Rh Rh Rh Ge Rh Rh Ge Rh, ×1, 14.54, +6.4, left the framework
Rh Ge Au Au Ge Rh Au Rh Rh Au Au Ge Rh Rh Rh Rh Rh Rh Rh Rh Rh Rh Rh Ge Rh Au Au Au Rh Au Au Rh Rh Au Au Rh Rh Rh Rh Rh Rh Rh Rh Rh Rh Rh Rh Rh, ×1, 14.54, +4.5, left the framework
Rh Ge Au Au Ge Rh Au Rh Rh Au Au Rh Rh Rh Rh Rh Rh Rh Rh Rh Rh Rh Rh Rh Rh Au Au Au Rh Au Au Rh Rh Au Au Rh Rh Rh Ge Rh Ge Rh Rh Rh Rh Rh Rh Rh, ×1, 14.54, +6.2, left the framework
Rh Ge Au Au Ge Rh Au Rh Rh Au Au Rh Rh Rh Rh Rh Rh Rh Rh Rh Rh Rh Rh Rh Rh Au Au Au Rh Au Au Rh Rh Au Au Rh Ge Rh Rh Rh Rh Rh Rh Rh Ge Rh Rh Rh, ×1, 14.54, +6.7, left the framework
Rh Ge Au Au Ge Rh Au Rh Rh Au Au Rh Rh Rh Rh Rh Ge Rh Rh Rh Rh Rh Rh Rh Rh Au Au Au Rh Au Au Rh Rh Au Au Ge Rh Rh Rh Rh Rh Rh Rh Rh Rh Rh Rh Rh, ×1, 14.53, +1.8, left the framework
Rh Ge Au Au Ge Rh Au Rh Rh Au Au Rh Rh Rh Ge Rh Rh Ge Rh Rh Rh Rh Rh Rh Rh Au Au Au Rh Au Au Rh Rh Au Au Rh Rh Rh Rh Rh Rh Rh Rh Rh Rh Rh Rh Rh, ×1, 14.54, +5.7, left the framework
Rh Ge Au Au Ge Rh Au Rh Rh Au Au Rh Rh Rh Rh Rh Rh Rh Rh Rh Rh Rh Ge Rh Rh Au Au Au Rh Au Au Rh Rh Au Au Rh Rh Rh Rh Rh Ge Rh Rh Rh Rh Rh Rh Rh, ×1, 14.54, +6.2, left the framework
Rh Ge Au Au Ge Rh Au Rh Rh Au Au Rh Rh Ge Rh Rh Rh Rh Rh Rh Rh Rh Ge Rh Rh Au Au Au Rh Au Au Rh Rh Au Au Rh Rh Rh Rh Rh Rh Rh Rh Rh Rh Rh Rh Rh, ×1, 14.54, +6.5, left the framework
Au Ge Ge Rh Au Au Rh Rh Au Rh Rh Au Rh Ge Rh Rh Rh Rh Rh Au Rh Rh Rh Rh Au Au Rh Rh Au Rh Rh Rh Au Rh Rh Au Rh Rh Rh Rh Ge Rh Rh Au Rh Rh Rh Rh, ×1, 14.53, +3.3, left the framework
Rh Ge Au Au Ge Rh Au Rh Rh Au Au Rh Rh Rh Rh Rh Ge Rh Rh Rh Rh Rh Ge Rh Rh Au Au Au Rh Au Au Rh Rh Au Au Rh Rh Rh Rh Rh Rh Rh Rh Rh Rh Rh Rh Rh, ×1, 14.54, +6.1, left the framework
Rh Ge Au Au Ge Rh Au Rh Rh Au Au Rh Rh Rh Rh Rh Rh Rh Rh Rh Rh Rh Rh Rh Rh Au Au Au Rh Au Au Rh Rh Au Au Ge Rh Rh Rh Rh Rh Rh Ge Rh Rh Rh Rh Rh, ×1, 14.53, +2.9, left the framework
Au Ge Ge Rh Au Au Rh Rh Au Rh Rh Au Rh Rh Rh Rh Rh Rh Ge Au Rh Rh Rh Rh Au Au Rh Rh Au Rh Rh Rh Au Rh Rh Au Rh Rh Rh Rh Rh Rh Rh Au Rh Ge Rh Rh, ×1, 14.54, +4.3, left the framework
Au Ge Ge Rh Au Au Rh Rh Au Rh Rh Au Rh Rh Ge Rh Rh Rh Rh Au Rh Rh Rh Rh Au Au Rh Rh Au Rh Rh Rh Au Rh Rh Au Rh Rh Rh Rh Rh Rh Rh Au Rh Rh Ge Rh, ×1, 14.53, +1.1, left the framework
Rh Ge Au Au Ge Rh Au Rh Rh Au Au Rh Rh Rh Rh Rh Rh Rh Rh Ge Rh Rh Rh Rh Rh Au Au Au Rh Au Au Rh Rh Au Au Rh Rh Rh Rh Rh Rh Rh Rh Rh Rh Rh Rh Ge, ×1, 14.54, +5.6, left the framework
Rh Ge Au Au Ge Rh Au Rh Rh Au Au Rh Rh Ge Rh Rh Rh Rh Rh Rh Rh Rh Rh Rh Rh Au Au Au Rh Au Au Rh Rh Au Au Ge Rh Rh Rh Rh Rh Rh Rh Rh Rh Rh Rh Rh, ×1, 14.53, +2.4, left the framework
Rh Ge Au Au Ge Rh Au Rh Rh Au Au Rh Rh Rh Rh Rh Rh Rh Rh Rh Rh Rh Rh Rh Rh Au Au Au Rh Au Au Rh Rh Au Au Ge Rh Rh Rh Rh Ge Rh Rh Rh Rh Rh Rh Rh, ×1, 14.53, +1.8, left the framework
Rh Ge Au Au Ge Rh Au Rh Rh Au Au Rh Rh Rh Rh Rh Ge Rh Rh Rh Rh Rh Rh Rh Rh Au Au Au Rh Au Au Rh Rh Au Au Rh Rh Rh Ge Rh Rh Rh Rh Rh Rh Rh Rh Rh, ×1, 14.54, +6.2, left the framework
Au Ge Ge Rh Au Au Rh Rh Au Rh Ge Au Rh Rh Rh Rh Rh Rh Rh Au Rh Rh Rh Rh Au Au Rh Rh Au Rh Rh Rh Au Rh Rh Au Rh Rh Rh Rh Rh Rh Rh Au Ge Rh Rh Rh, ×1, 14.54, +5.9, left the framework
Rh Ge Au Au Ge Rh Au Rh Rh Au Au Rh Rh Rh Rh Rh Rh Rh Rh Rh Rh Rh Rh Rh Rh Au Au Au Rh Au Au Rh Rh Au Au Ge Rh Ge Rh Rh Rh Rh Rh Rh Rh Rh Rh Rh, ×1, 14.53, +2.5, left the framework
Au Ge Ge Rh Au Au Rh Rh Au Rh Rh Au Rh Rh Rh Rh Ge Rh Rh Au Rh Rh Rh Rh Au Au Rh Rh Au Rh Rh Rh Au Rh Rh Au Rh Ge Rh Rh Rh Rh Rh Au Rh Rh Rh Rh, ×1, 14.53, +3.2, left the framework
Rh Ge Au Au Ge Rh Au Rh Rh Au Au Rh Rh Rh Rh Rh Rh Rh Rh Rh Rh Rh Rh Rh Rh Au Au Au Rh Au Au Rh Rh Au Au Rh Rh Rh Rh Rh Ge Rh Ge Rh Rh Rh Rh Rh, ×1, 14.54, +6.7, left the framework
Au Ge Ge Rh Au Au Rh Ge Au Rh Rh Au Rh Rh Rh Rh Rh Rh Rh Au Rh Rh Rh Rh Au Au Rh Rh Au Rh Rh Rh Au Rh Rh Au Rh Ge Rh Rh Rh Rh Rh Au Rh Rh Rh Rh, ×1, 14.54, +6.3, left the framework
Rh Ge Au Au Ge Rh Au Rh Rh Au Au Rh Rh Ge Rh Rh Rh Rh Rh Rh Rh Rh Rh Rh Rh Au Au Au Rh Au Au Rh Rh Au Au Rh Rh Rh Rh Rh Ge Rh Rh Rh Rh Rh Rh Rh, ×1, 14.54, +2.7, left the framework
Au Ge Ge Rh Au Au Rh Rh Au Rh Rh Au Rh Rh Ge Rh Rh Ge Rh Au Rh Rh Rh Rh Au Au Rh Rh Au Rh Rh Rh Au Rh Rh Au Rh Rh Rh Rh Rh Rh Rh Au Rh Rh Rh Rh, ×1, 14.54, +5.1, left the framework
Rh Ge Au Au Ge Rh Au Rh Rh Au Au Rh Rh Rh Rh Rh Rh Ge Rh Rh Ge Rh Rh Rh Rh Au Au Au Rh Au Au Rh Rh Au Au Rh Rh Rh Rh Rh Rh Rh Rh Rh Rh Rh Rh Rh, ×1, 14.54, +5.5, left the framework
Rh Ge Au Au Ge Rh Au Rh Rh Au Au Rh Rh Rh Rh Rh Rh Rh Rh Rh Rh Rh Rh Rh Rh Au Au Au Rh Au Au Rh Rh Au Au Rh Rh Ge Rh Rh Ge Rh Rh Rh Rh Rh Rh Rh, ×1, 14.54, +5.1, left the framework
Rh Ge Au Au Ge Rh Au Rh Rh Au Au Rh Rh Rh Rh Ge Rh Rh Ge Rh Rh Rh Rh Rh Rh Au Au Au Rh Au Au Rh Rh Au Au Rh Rh Rh Rh Rh Rh Rh Rh Rh Rh Rh Rh Rh, ×1, 14.54, +6.7, left the framework
Rh Ge Au Au Ge Rh Au Rh Rh Au Au Rh Rh Rh Rh Rh Rh Rh Rh Rh Rh Rh Ge Rh Rh Au Au Au Rh Au Au Rh Rh Au Au Rh Rh Rh Ge Rh Rh Rh Rh Rh Rh Rh Rh Rh, ×1, 14.53, +3.0, left the framework
Rh Ge Au Au Ge Rh Au Rh Rh Au Au Rh Rh Rh Rh Rh Rh Rh Rh Rh Rh Rh Rh Ge Rh Au Au Au Rh Au Au Rh Rh Au Au Ge Rh Rh Rh Rh Rh Rh Rh Rh Rh Rh Rh Rh, ×1, 14.53, +0.5, left the framework
Rh Ge Au Au Ge Rh Au Rh Rh Au Au Rh Rh Rh Rh Rh Rh Ge Rh Rh Rh Rh Rh Rh Rh Au Au Au Rh Au Au Rh Rh Au Au Rh Rh Rh Rh Rh Rh Rh Rh Rh Rh Rh Rh Ge, ×1, 14.53, +5.0, left the framework
Au Ge Ge Rh Au Au Rh Rh Au Rh Rh Au Rh Rh Ge Rh Rh Rh Rh Au Rh Rh Rh Rh Au Au Rh Rh Au Rh Rh Rh Au Rh Rh Au Rh Rh Rh Rh Rh Rh Rh Au Rh Rh Rh Ge, ×1, 14.54, +6.2, left the framework
Rh Ge Au Au Ge Rh Au Rh Rh Au Au Ge Rh Rh Rh Rh Rh Rh Rh Rh Rh Rh Ge Rh Rh Au Au Au Rh Au Au Rh Rh Au Au Rh Rh Rh Rh Rh Rh Rh Rh Rh Rh Rh Rh Rh, ×1, 14.55, +6.7, left the framework
Rh Ge Au Au Ge Rh Au Rh Rh Au Au Rh Rh Rh Rh Rh Rh Rh Rh Rh Rh Rh Rh Rh Rh Au Au Au Rh Au Au Rh Rh Au Au Ge Rh Rh Rh Rh Rh Rh Rh Rh Ge Rh Rh Rh, ×1, 14.53, +2.1, left the framework
Au Ge Ge Rh Au Au Rh Rh Au Rh Rh Au Rh Rh Rh Rh Rh Rh Rh Au Rh Rh Ge Rh Au Au Rh Rh Au Rh Rh Rh Au Rh Rh Au Rh Rh Rh Rh Rh Ge Rh Au Rh Rh Rh Rh, ×1, 14.54, +5.9, left the framework
Rh Ge Au Au Ge Rh Au Rh Rh Au Au Rh Rh Rh Rh Rh Rh Rh Rh Rh Rh Rh Rh Ge Rh Au Au Au Rh Au Au Rh Rh Au Au Rh Rh Rh Rh Rh Ge Rh Rh Rh Rh Rh Rh Rh, ×1, 14.53, +0.9, left the framework
Au Ge Ge Rh Au Au Rh Rh Au Rh Ge Au Rh Rh Rh Rh Ge Rh Rh Au Rh Rh Rh Rh Au Au Rh Rh Au Rh Rh Rh Au Rh Rh Au Rh Rh Rh Rh Rh Rh Rh Au Rh Rh Rh Rh, ×1, 14.55, +6.7, left the framework
Rh Ge Au Au Ge Rh Au Rh Rh Au Au Rh Rh Rh Rh Rh Rh Rh Ge Rh Rh Ge Rh Rh Rh Au Au Au Rh Au Au Rh Rh Au Au Rh Rh Rh Rh Rh Rh Rh Rh Rh Rh Rh Rh Rh, ×1, 14.54, +5.3, left the framework
Au Ge Ge Rh Au Au Rh Rh Au Rh Rh Au Rh Rh Rh Rh Rh Ge Rh Au Rh Rh Rh Rh Au Au Rh Rh Au Rh Rh Rh Au Rh Rh Au Rh Rh Rh Rh Rh Rh Rh Au Rh Rh Rh Ge, ×1, 14.54, +6.5, left the framework
Au Ge Ge Rh Au Au Rh Rh Au Rh Rh Au Rh Rh Rh Rh Rh Rh Rh Au Rh Rh Ge Rh Au Au Rh Rh Au Rh Rh Rh Au Rh Ge Au Rh Rh Rh Rh Rh Rh Rh Au Rh Rh Rh Rh, ×1, 14.53, +0.6, left the framework
Rh Ge Au Au Ge Rh Au Rh Rh Au Au Rh Rh Rh Rh Rh Rh Rh Rh Rh Rh Rh Rh Rh Rh Au Au Au Rh Au Au Rh Rh Au Au Ge Ge Rh Rh Rh Rh Rh Rh Rh Rh Rh Rh Rh, ×1, 14.53, +3.3, left the framework
Rh Ge Au Au Ge Rh Au Rh Rh Au Au Rh Rh Rh Ge Rh Rh Rh Rh Ge Rh Rh Rh Rh Rh Au Au Au Rh Au Au Rh Rh Au Au Rh Rh Rh Rh Rh Rh Rh Rh Rh Rh Rh Rh Rh, ×1, 14.54, +7.0, left the framework
Au Ge Ge Rh Au Au Rh Rh Au Rh Rh Au Rh Rh Rh Rh Rh Rh Rh Au Rh Rh Rh Ge Au Au Rh Rh Au Rh Rh Rh Au Rh Rh Au Rh Rh Rh Rh Ge Rh Rh Au Rh Rh Rh Rh, ×1, 14.53, +3.0, left the framework
Au Ge Ge Rh Au Au Rh Rh Au Rh Ge Au Rh Rh Rh Rh Rh Rh Rh Au Rh Rh Ge Rh Au Au Rh Rh Au Rh Rh Rh Au Rh Rh Au Rh Rh Rh Rh Rh Rh Rh Au Rh Rh Rh Rh, ×1, 14.54, +4.5, left the framework
Rh Ge Au Au Ge Rh Au Rh Rh Au Au Ge Rh Rh Rh Rh Rh Rh Rh Rh Rh Rh Rh Rh Rh Au Au Au Rh Au Au Rh Rh Au Au Rh Rh Ge Rh Rh Rh Rh Rh Rh Rh Rh Rh Rh, ×1, 14.54, +6.3, left the framework
Rh Ge Au Au Ge Rh Au Rh Rh Au Au Ge Rh Ge Rh Rh Rh Rh Rh Rh Rh Rh Rh Rh Rh Au Au Au Rh Au Au Rh Rh Au Au Rh Rh Rh Rh Rh Rh Rh Rh Rh Rh Rh Rh Rh, ×1, 14.55, +6.4, left the framework
Rh Ge Au Au Ge Rh Au Rh Rh Au Au Rh Rh Rh Rh Rh Rh Rh Rh Rh Rh Rh Rh Rh Rh Au Au Au Rh Au Au Rh Rh Au Au Rh Rh Rh Rh Rh Rh Rh Rh Ge Rh Rh Rh Ge, ×1, 14.53, +5.7, left the framework
Au Ge Ge Rh Au Au Rh Rh Au Rh Rh Au Rh Rh Ge Rh Rh Rh Rh Au Rh Rh Rh Rh Au Au Rh Rh Au Rh Rh Rh Au Rh Rh Au Rh Rh Rh Rh Rh Rh Rh Au Ge Rh Rh Rh, ×1, 14.54, +7.1, left the framework
Rh Ge Au Au Ge Rh Au Rh Rh Au Au Rh Rh Rh Rh Rh Rh Rh Rh Rh Rh Rh Rh Rh Rh Au Au Au Rh Au Au Rh Rh Au Au Rh Rh Ge Rh Rh Rh Rh Rh Rh Rh Rh Rh Ge, ×1, 14.54, +5.0, left the framework
Rh Ge Au Au Ge Rh Au Rh Rh Au Au Rh Rh Rh Rh Rh Rh Ge Rh Rh Rh Rh Rh Rh Rh Au Au Au Rh Au Au Rh Rh Au Au Rh Rh Rh Rh Rh Rh Rh Rh Rh Ge Rh Rh Rh, ×1, 14.53, +3.0, left the framework
Rh Ge Au Au Ge Rh Au Rh Rh Au Au Ge Rh Rh Rh Ge Rh Rh Rh Rh Rh Rh Rh Rh Rh Au Au Au Rh Au Au Rh Rh Au Au Rh Rh Rh Rh Rh Rh Rh Rh Rh Rh Rh Rh Rh, ×1, 14.54, +1.2, left the framework
Rh Ge Au Au Ge Rh Au Rh Rh Au Au Rh Rh Rh Rh Rh Rh Rh Rh Rh Rh Ge Rh Rh Rh Au Au Au Rh Au Au Rh Rh Au Au Ge Rh Rh Rh Rh Rh Rh Rh Rh Rh Rh Rh Rh, ×1, 14.53, +2.4, left the framework
Rh Ge Au Au Ge Rh Au Rh Rh Au Au Rh Rh Rh Rh Rh Rh Rh Rh Rh Rh Rh Rh Rh Rh Au Au Au Rh Au Au Rh Rh Au Au Rh Rh Rh Rh Rh Rh Rh Ge Rh Rh Rh Rh Ge, ×1, 14.53, +5.4, left the framework
Rh Ge Au Au Ge Rh Au Rh Rh Au Au Rh Rh Rh Rh Rh Rh Rh Rh Rh Rh Rh Rh Rh Rh Au Au Au Rh Au Au Rh Rh Au Au Rh Rh Rh Rh Rh Ge Rh Rh Rh Rh Rh Rh Ge, ×1, 14.54, +4.9, left the framework
Au Ge Ge Rh Au Au Rh Rh Au Rh Rh Au Rh Rh Rh Rh Rh Ge Rh Au Rh Rh Rh Rh Au Au Rh Rh Au Rh Rh Rh Au Rh Ge Au Rh Rh Rh Rh Rh Rh Rh Au Rh Rh Rh Rh, ×1, 14.53, +2.5, left the framework
Rh Ge Au Au Ge Rh Au Rh Rh Au Au Rh Rh Rh Rh Rh Rh Rh Rh Rh Ge Rh Rh Rh Rh Au Au Au Rh Au Au Rh Rh Au Au Rh Rh Rh Rh Rh Rh Ge Rh Rh Rh Rh Rh Rh, ×1, 14.53, +3.0, left the framework
Rh Ge Au Au Ge Rh Au Rh Rh Au Au Ge Rh Rh Ge Rh Rh Rh Rh Rh Rh Rh Rh Rh Rh Au Au Au Rh Au Au Rh Rh Au Au Rh Rh Rh Rh Rh Rh Rh Rh Rh Rh Rh Rh Rh, ×1, 14.55, +6.0, left the framework
Rh Ge Au Au Ge Rh Au Rh Rh Au Au Rh Rh Rh Rh Rh Rh Rh Rh Rh Rh Rh Rh Ge Rh Au Au Au Rh Au Au Rh Rh Au Au Rh Rh Rh Rh Rh Rh Rh Rh Rh Rh Ge Rh Rh, ×1, 14.53, +4.7, left the framework
Rh Ge Au Au Ge Rh Au Rh Rh Au Au Rh Rh Rh Rh Rh Rh Rh Rh Rh Rh Rh Rh Rh Rh Au Au Au Rh Au Au Rh Rh Au Au Ge Rh Rh Rh Rh Rh Rh Rh Rh Rh Rh Rh Ge, ×1, 14.53, +0.7, left the framework
Au Ge Ge Rh Au Au Rh Rh Au Rh Rh Au Rh Rh Ge Rh Rh Rh Rh Au Rh Rh Rh Rh Au Au Rh Rh Au Rh Rh Rh Au Rh Rh Au Rh Rh Rh Rh Rh Ge Rh Au Rh Rh Rh Rh, ×1, 14.53, +2.8, left the framework
Rh Ge Au Au Ge Rh Au Rh Rh Au Au Rh Rh Rh Rh Rh Rh Rh Rh Rh Rh Rh Ge Rh Rh Au Au Au Rh Au Au Rh Rh Au Au Rh Rh Rh Rh Rh Rh Rh Rh Rh Rh Rh Rh Ge, ×1, 14.53, +5.0, left the framework
Rh Ge Au Au Ge Rh Au Rh Rh Au Au Rh Rh Rh Rh Rh Rh Rh Rh Ge Rh Rh Ge Rh Rh Au Au Au Rh Au Au Rh Rh Au Au Rh Rh Rh Rh Rh Rh Rh Rh Rh Rh Rh Rh Rh, ×1, 14.54, +6.4, left the framework
Rh Ge Au Au Ge Rh Au Rh Rh Au Au Rh Rh Rh Ge Rh Rh Rh Rh Rh Rh Rh Rh Rh Rh Au Au Au Rh Au Au Rh Rh Au Au Rh Rh Rh Rh Rh Rh Ge Rh Rh Rh Rh Rh Rh, ×1, 14.53, +3.2, left the framework
Au Ge Ge Rh Au Au Rh Rh Au Rh Ge Au Rh Rh Ge Rh Rh Rh Rh Au Rh Rh Rh Rh Au Au Rh Rh Au Rh Rh Rh Au Rh Rh Au Rh Rh Rh Rh Rh Rh Rh Au Rh Rh Rh Rh, ×1, 14.55, +5.8, left the framework
Au Ge Ge Rh Au Au Rh Rh Au Rh Rh Au Rh Rh Rh Rh Rh Rh Rh Au Rh Rh Rh Ge Au Au Rh Rh Au Rh Rh Rh Au Rh Rh Au Rh Rh Rh Rh Rh Rh Rh Au Rh Ge Rh Rh, ×1, 14.54, +6.1, left the framework
Rh Ge Au Au Ge Rh Au Rh Rh Au Au Ge Rh Rh Rh Rh Rh Ge Rh Rh Rh Rh Rh Rh Rh Au Au Au Rh Au Au Rh Rh Au Au Rh Rh Rh Rh Rh Rh Rh Rh Rh Rh Rh Rh Rh, ×1, 14.55, +6.3, left the framework
Rh Ge Au Au Ge Rh Au Rh Rh Au Au Rh Rh Ge Rh Rh Rh Rh Ge Rh Rh Rh Rh Rh Rh Au Au Au Rh Au Au Rh Rh Au Au Rh Rh Rh Rh Rh Rh Rh Rh Rh Rh Rh Rh Rh, ×1, 14.54, +6.5, left the framework
Rh Ge Au Au Ge Rh Au Rh Rh Au Au Rh Rh Rh Rh Rh Rh Rh Ge Rh Rh Rh Rh Rh Rh Au Au Au Rh Au Au Rh Rh Au Au Rh Rh Rh Rh Rh Ge Rh Rh Rh Rh Rh Rh Rh, ×1, 14.54, +5.7, left the framework
Rh Ge Au Au Ge Rh Au Rh Rh Au Au Rh Rh Rh Rh Rh Ge Rh Rh Rh Rh Rh Rh Rh Rh Au Au Au Rh Au Au Rh Rh Au Au Rh Rh Rh Rh Rh Rh Rh Rh Rh Rh Ge Rh Rh, ×1, 14.54, +7.0, left the framework
Au Ge Ge Rh Au Au Rh Rh Au Rh Rh Au Rh Ge Rh Rh Rh Rh Rh Au Rh Rh Rh Rh Au Au Rh Rh Au Rh Rh Rh Au Rh Rh Au Rh Rh Rh Rh Rh Rh Rh Au Rh Rh Ge Rh, ×1, 14.54, +5.1, left the framework
Rh Ge Au Au Ge Rh Au Rh Rh Au Au Rh Rh Rh Ge Rh Rh Rh Rh Rh Rh Rh Rh Rh Rh Au Au Au Rh Au Au Rh Rh Au Au Ge Rh Rh Rh Rh Rh Rh Rh Rh Rh Rh Rh Rh, ×1, 14.53, +2.1, left the framework
Rh Ge Au Au Ge Rh Au Rh Rh Au Au Rh Rh Rh Rh Rh Rh Rh Rh Rh Ge Rh Ge Rh Rh Au Au Au Rh Au Au Rh Rh Au Au Rh Rh Rh Rh Rh Rh Rh Rh Rh Rh Rh Rh Rh, ×1, 14.54, +6.6, left the framework
Rh Ge Au Au Ge Rh Au Rh Rh Au Au Rh Rh Rh Rh Rh Rh Rh Ge Rh Rh Rh Rh Rh Rh Au Au Au Rh Au Au Rh Rh Au Au Ge Rh Rh Rh Rh Rh Rh Rh Rh Rh Rh Rh Rh, ×1, 14.53, +2.4, left the framework
Rh Ge Au Au Ge Rh Au Rh Rh Au Au Rh Rh Rh Rh Rh Rh Ge Rh Rh Rh Rh Rh Rh Rh Au Au Au Rh Au Au Rh Rh Au Au Rh Rh Rh Ge Rh Rh Rh Rh Rh Rh Rh Rh Rh, ×1, 14.53, +3.2, left the framework
Rh Ge Au Au Ge Rh Au Rh Rh Au Au Rh Rh Rh Rh Ge Rh Rh Rh Rh Rh Rh Rh Rh Rh Au Au Au Rh Au Au Rh Rh Au Au Ge Rh Rh Rh Rh Rh Rh Rh Rh Rh Rh Rh Rh, ×1, 14.53, 0.0, left the framework
Rh Ge Au Au Ge Rh Au Rh Rh Au Au Rh Rh Rh Ge Rh Rh Rh Rh Rh Rh Rh Rh Rh Rh Au Au Au Rh Au Au Rh Rh Au Au Rh Rh Rh Rh Rh Ge Rh Rh Rh Rh Rh Rh Rh, ×1, 14.54, +6.2, left the framework
Rh Ge Au Au Ge Rh Au Rh Rh Au Au Rh Rh Rh Rh Rh Rh Ge Rh Rh Rh Rh Ge Rh Rh Au Au Au Rh Au Au Rh Rh Au Au Rh Rh Rh Rh Rh Rh Rh Rh Rh Rh Rh Rh Rh, ×1, 14.54, +6.4, left the framework
Rh Ge Au Au Ge Rh Au Rh Rh Au Au Rh Rh Ge Rh Rh Rh Rh Rh Rh Rh Rh Rh Rh Rh Au Au Au Rh Au Au Rh Rh Au Au Rh Rh Rh Rh Rh Rh Rh Rh Rh Rh Rh Ge Rh, ×1, 14.54, +6.5, left the framework
Rh Ge Au Au Ge Rh Au Rh Rh Au Au Rh Rh Rh Rh Rh Rh Rh Rh Rh Rh Rh Rh Rh Rh Au Au Au Rh Au Au Rh Rh Au Au Rh Rh Rh Rh Rh Ge Rh Rh Rh Rh Rh Ge Rh, ×1, 14.54, +6.1, left the framework
Rh Ge Au Au Ge Rh Au Rh Rh Au Au Rh Rh Rh Ge Rh Ge Rh Rh Rh Rh Rh Rh Rh Rh Au Au Au Rh Au Au Rh Rh Au Au Rh Rh Rh Rh Rh Rh Rh Rh Rh Rh Rh Rh Rh, ×1, 14.54, +6.2, left the framework
Rh Ge Au Au Ge Rh Au Rh Rh Au Au Rh Rh Rh Rh Rh Rh Ge Rh Rh Rh Rh Rh Rh Rh Au Au Au Rh Au Au Rh Rh Au Au Ge Rh Rh Rh Rh Rh Rh Rh Rh Rh Rh Rh Rh, ×1, 14.53, +2.4, left the framework
Rh Ge Au Au Ge Rh Au Rh Rh Au Au Rh Rh Rh Rh Rh Rh Rh Rh Rh Rh Rh Rh Rh Rh Au Au Au Rh Au Au Rh Rh Au Au Ge Rh Rh Rh Rh Rh Rh Rh Rh Rh Ge Rh Rh, ×1, 14.53, +2.0, left the framework
Rh Ge Au Au Ge Rh Au Rh Rh Au Au Rh Rh Rh Rh Rh Rh Rh Rh Rh Ge Rh Rh Rh Rh Au Au Au Rh Au Au Rh Rh Au Au Ge Rh Rh Rh Rh Rh Rh Rh Rh Rh Rh Rh Rh, ×1, 14.53, +2.1, left the framework
Au Ge Ge Rh Au Au Rh Rh Au Rh Rh Au Rh Rh Rh Rh Rh Rh Rh Au Ge Rh Rh Rh Au Au Rh Rh Au Rh Rh Rh Au Rh Rh Au Rh Rh Ge Rh Rh Rh Rh Au Rh Rh Rh Rh, ×1, 14.54, +7.0, left the framework
Rh Ge Au Au Ge Rh Au Rh Rh Au Au Rh Rh Rh Rh Rh Rh Rh Rh Rh Rh Rh Rh Rh Rh Au Au Au Rh Au Au Rh Rh Au Au Ge Rh Rh Rh Rh Rh Rh Rh Rh Rh Rh Ge Rh, ×1, 14.53, +2.1, left the framework
Au Ge Ge Rh Au Au Rh Rh Au Rh Rh Au Rh Rh Ge Rh Rh Rh Rh Au Rh Rh Rh Rh Au Au Rh Rh Au Rh Rh Rh Au Rh Rh Au Rh Rh Rh Rh Ge Rh Rh Au Rh Rh Rh Rh, ×1, 14.54, +6.2, left the framework
Rh Ge Au Au Ge Rh Au Rh Rh Au Au Rh Rh Rh Ge Rh Rh Rh Rh Rh Rh Rh Ge Rh Rh Au Au Au Rh Au Au Rh Rh Au Au Rh Rh Rh Rh Rh Rh Rh Rh Rh Rh Rh Rh Rh, ×1, 14.54, +5.4, left the framework
Au Ge Ge Rh Au Au Rh Rh Au Rh Rh Au Rh Rh Rh Rh Rh Rh Rh Au Rh Rh Rh Rh Au Au Rh Rh Au Rh Rh Rh Au Rh Ge Au Rh Rh Rh Rh Rh Rh Rh Au Rh Rh Rh Ge, ×1, 14.53, +2.1, left the framework
Rh Ge Au Au Ge Rh Au Rh Rh Au Au Rh Rh Rh Rh Rh Rh Rh Rh Rh Rh Rh Rh Rh Rh Au Au Au Rh Au Au Rh Rh Au Au Rh Rh Ge Rh Rh Rh Rh Rh Rh Rh Ge Rh Rh, ×1, 14.54, +5.7, left the framework
Rh Ge Au Au Ge Rh Au Rh Rh Au Au Rh Rh Ge Rh Rh Rh Rh Rh Rh Rh Rh Rh Rh Rh Au Au Au Rh Au Au Rh Rh Au Au Rh Rh Rh Rh Rh Rh Rh Rh Rh Rh Ge Rh Rh, ×1, 14.53, +3.2, left the framework
Rh Ge Au Au Ge Rh Au Rh Rh Au Au Rh Rh Rh Rh Rh Ge Rh Ge Rh Rh Rh Rh Rh Rh Au Au Au Rh Au Au Rh Rh Au Au Rh Rh Rh Rh Rh Rh Rh Rh Rh Rh Rh Rh Rh, ×1, 14.54, +6.2, left the framework
Rh Ge Au Au Ge Rh Au Rh Rh Au Au Rh Rh Rh Rh Rh Rh Rh Rh Rh Rh Rh Rh Rh Rh Au Au Au Rh Au Au Rh Rh Au Au Rh Rh Rh Rh Rh Ge Rh Rh Rh Rh Ge Rh Rh, ×1, 14.54, +6.1, left the framework
Au Ge Ge Rh Au Au Rh Rh Au Rh Rh Au Rh Rh Rh Rh Rh Ge Rh Au Rh Rh Rh Rh Au Au Rh Rh Au Rh Rh Rh Au Rh Rh Au Rh Rh Ge Rh Rh Rh Rh Au Rh Rh Rh Rh, ×1, 14.53, +2.8, left the framework

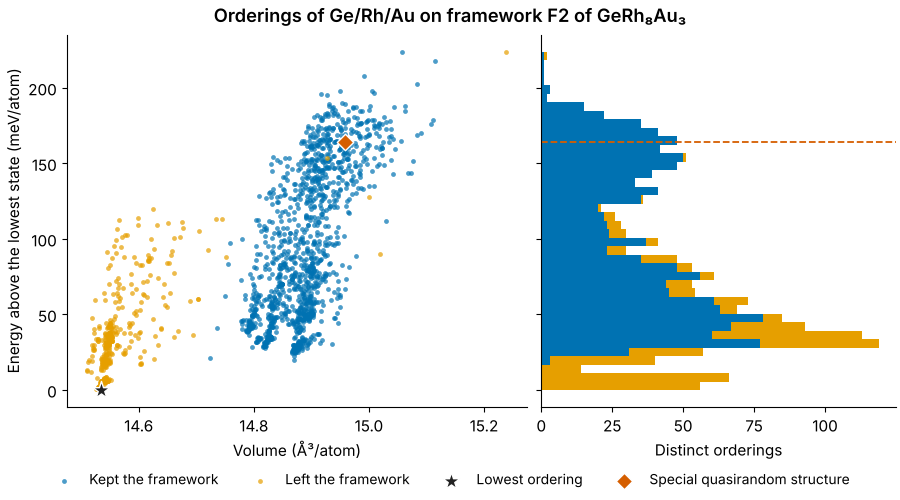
A sample of 1,691 orderings of Ge/Rh/Au in the 48-atom cell of framework F2, weighted towards low energies, lies from 0.0 to +224.0 meV/atom once relaxed. The special quasirandom structure lies at +164.5. In 416 the atoms left the framework.
